# The orderings of CsAl3HgH12 on framework F2

The nominal charges in CsAl3HgH12 are Cs +1, Al +3, Hg +2 and H -1. This lists ways in which its elements can be arranged on one framework, each relaxed, atoms and cell together. These energies come from a learned interatomic potential, not from DFT, and are for static structures at zero pressure.

Framework F2 was taken from state S9. In its cell of 34 atoms, Cs and Hg share sites, which gives 6 arrangements. With the shared sites taken as alike it has space group P1, and 1 symmetry operations map the cell on itself. Symmetry leaves 6 distinct ones, and all were relaxed.

The mean cell, in Å and degrees: a 5.793, b 7.785, c 9.917, α 84.4, β 72.8, γ 89.9
Its other atoms, in fractional coordinates:
Al 0.671 0.540 0.321
Al 0.114 0.630 0.432
Al 0.058 0.220 0.543
Al 0.171 0.038 0.320
Al 0.616 0.132 0.429
Al 0.557 0.722 0.546
H 0.759 0.585 0.147
H 0.084 0.291 0.076
H 0.362 0.217 0.534
H 0.012 0.361 0.070
H 0.651 0.755 0.359
H 0.576 0.508 0.508
H 0.965 0.544 0.329
H 0.673 0.319 0.316
H 0.368 0.544 0.329
H 0.557 0.945 0.545
H 0.763 0.217 0.535
H 0.468 0.693 0.721
H 0.260 0.060 0.145
H 0.553 0.342 0.067
H 0.861 0.716 0.537
H 0.262 0.716 0.537
H 0.153 0.252 0.355
H 0.077 0.006 0.507
H 0.467 0.043 0.328
H 0.171 0.816 0.319
H 0.868 0.043 0.328
H 0.057 0.442 0.546
H 0.566 0.305 0.050
H 0.969 0.185 0.719
The shared sites:
1 0.319 0.688 0.032
2 0.424 0.144 0.808
3 0.801 0.957 0.066
4 0.928 0.595 0.812

Each line gives the elements on the shared sites in that order, the space group before relaxing if it isn't P1, the number of arrangements that symmetry makes the same as this one, the relaxed volume in Å³/atom, and the energy in meV per atom above the lowest state of CsAl3HgH12 that the search found. 

Cs Hg Hg Cs, ×1, 12.49, +10.8
Cs Cs Hg Hg, ×1, 12.49, +5.4
Cs Hg Cs Hg, ×1, 12.21, +10.7
Hg Cs Hg Cs, ×1, 12.43, +4.5
Hg Hg Cs Cs, ×1, 12.31, +1.7
Hg Cs Cs Hg, ×1, 12.45, +4.6

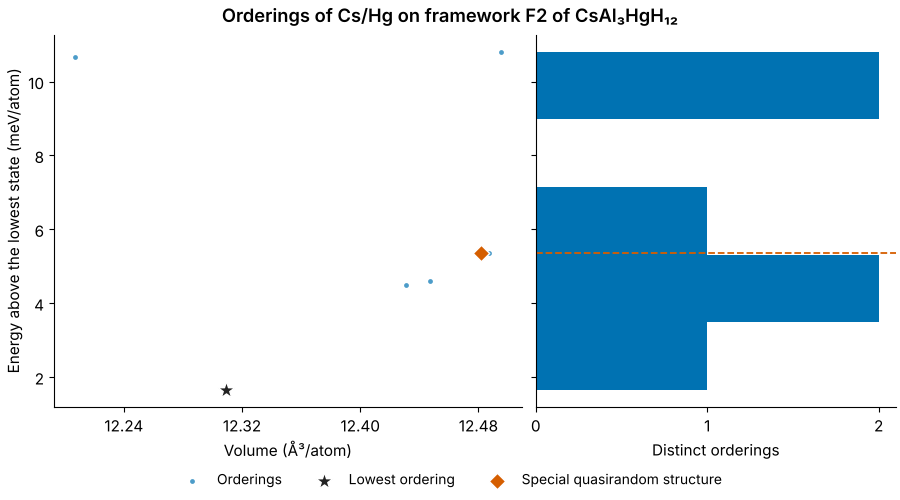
The 6 distinct orderings of Cs/Hg in the 34-atom cell of framework F2 lie from +1.7 to +10.8 meV/atom once relaxed. The special quasirandom structure lies at +5.4. The mean over all arrangements is +6.3.
